# Growing a film: the amorphous limit and substrates: Sn5PbCO4, polymorph S52

The nominal charges in Sn5PbCO4 are Sn +2, Pb +2, C -4 and O -2.

Five copies of S1, of 132 atoms each, were melted in the learned potential at 1600 K, which is superheated and no melting point, and held there for 8 ps. Each liquid was relaxed as it stood, and also cooled from 1200 to 320 K at 27.5 K/ps and then relaxed.

To melt it, the crystal was expanded and heated in steps. The slowest element's mean square displacement in each step, as the median of the five, and then in each held liquid over its second half:
```
1200 K  3.06 Å²
1600 K  7.65 Å²
in the liquids: 12.7 15.4 13.8 11.6 12.7 Å²
```

Energies in meV/atom at 0 K. Strongest Bragg peak (S1 has 0.45; above 0.5 not counted as a glass, a test that a recrystallised sample would pass here). Share of the nominal anions bonded to another one.
```
melt  quench   E - E(S1)  V/V(S1)  Bragg peak  paired anions
   1  at once      +75.7     1.06        0.15           0.78
   2  at once      +62.4     1.05        0.14           0.80
   3  at once      +68.1     1.04        0.16           0.77
   4  at once      +60.5     1.03        0.13           0.80
   5  at once      +87.3     1.05        0.15           0.73
   1  cooled       +28.6     1.02        0.15           0.78
   2  cooled       +32.9     1.02        0.16           0.80
   3  cooled       +47.3     1.03        0.12           0.77
   4  cooled       +30.6     1.04        0.14           0.78
   5  cooled       +52.6     1.06        0.19           0.73
at once: 5 glasses, lowest +60.5, mean +70.8, standard deviation 11.0
cooled: 5 glasses, lowest +28.6, mean +38.4, standard deviation 10.8
```

The samples are small and were cooled in picoseconds, so a real amorphous film would lie lower, and the limit is an upper bound. The standard deviation is between melts, and leaves out the error of the potential. Only lattices were compared, with nothing calculated of the interface or of reactions at it. Matches in large cells often arise by chance.

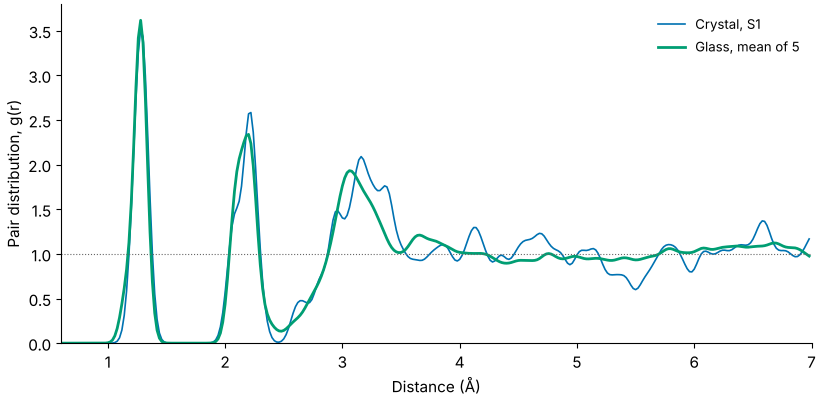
The pair distribution of all atoms in S1 and in the cooled glasses, broadened by 0.05 Å.

Each close polymorph's matches follow. Planes are indexed in the conventional cell on the first line, and a positive strain stretches the film.

```
S52: P1, a b c 7.476 9.041 14.177, angles 77.0 87.1 89.0, from DFT
substrate  face        film plane  cells, film:substrate  area (Å²)  film's strains (%)
LaAlO3     (0 1 -1 2)  (0 1 1)                       1:4      114.4  +2.87 -0.78
substrates that match: 1 of 29
```

```
F1: P1, a b c 7.478 8.844 14.624, angles 99.1 103.6 90.0, from DFT, at this ordering's positions with shared sites taken as one
substrate  face        film plane  cells, film:substrate  area (Å²)  film's strains (%)
Cu         (1 1 1)     (0 0 1)                      1:12       65.9  +1.02 -1.38
BaF2       (1 1 1)     (0 0 1)                       1:4       65.8  +0.99 -1.40
CaF2       (0 0 1)     (0 1 -1)                      1:8      117.2  +2.64 -1.33
substrates that match: 3 of 29
```

```
F2: P1, a b c 7.720 8.566 14.467, angles 81.6 80.0 89.9, from DFT, at this ordering's positions with shared sites taken as one
substrate  face        film plane  cells, film:substrate  area (Å²)  film's strains (%)
Cu         (1 1 1)     (0 0 1)                      1:12       65.9  +1.82 -2.16
BaF2       (1 1 1)     (0 0 1)                       1:4       65.8  +1.79 -2.18
Au         (1 1 1)     (0 1 0)                      1:15      109.3  +0.60 -1.16
MgO        (1 1 1)     (0 1 0)                      1:15      113.8  +2.64 +0.85
substrates that match: 4 of 29
```

```
F3: P1, a b c 7.948 8.239 14.442, angles 97.1 98.3 90.2, from DFT, at this ordering's positions with shared sites taken as one
substrate  face        film plane  cells, film:substrate  area (Å²)  film's strains (%)
MgAl2O4    (0 0 1)     (0 0 1)                       1:2       65.0  +1.48 -2.14
Ge         (0 0 1)     (0 0 1)                       1:4       63.9  +0.62 -2.96
LiF        (0 0 1)     (0 1 0)                      1:14      110.7  +0.13 -2.64
substrates that match: 3 of 29
```

```
S105: P1, a b c 7.993 8.144 14.849, angles 81.8 79.4 89.8, from DFT
substrate  face        film plane  cells, film:substrate  area (Å²)  film's strains (%)
MgAl2O4    (0 0 1)     (0 0 1)                       1:2       65.0  +0.91 -1.00
Ge         (0 0 1)     (0 0 1)                       1:4       63.9  +0.05 -1.83
GaAs       (0 0 1)     (0 0 1)                       1:4       63.8  -0.03 -1.91
KTaO3      (0 0 1)     (0 0 1)                       1:4       63.4  -0.35 -2.23
LiF        (0 0 1)     (0 0 1)                       1:8       63.3  -0.47 -2.35
MgO        (1 1 1)     (0 1 0)                      1:15      113.8  -0.31 -2.13
substrates that match: 6 of 29
```

```
S48: P1, a b c 7.725 8.534 14.446, angles 82.2 82.4 89.8, from DFT
substrate  face        film plane  cells, film:substrate  area (Å²)  film's strains (%)
Cu         (1 1 1)     (0 0 1)                      1:12       65.9  +2.21 -2.23
BaF2       (1 1 1)     (0 0 1)                       1:4       65.8  +2.18 -2.25
LiF        (0 0 1)     (0 1 0)                      1:14      110.7  +2.97 -2.79
substrates that match: 3 of 29
```

```
S291: P1, a b c 5.630 5.667 16.501, angles 86.9 80.9 90.0, from DFT
substrate  face        film plane  cells, film:substrate  area (Å²)  film's strains (%)
GaAs       (0 0 1)     (0 0 1)                       1:2       31.9  +0.35 -0.31
Ge         (0 0 1)     (0 0 1)                       1:2       32.0  +0.43 -0.23
KTaO3      (0 0 1)     (0 0 1)                       1:2       31.7  +0.02 -0.63
LiF        (0 0 1)     (0 0 1)                       1:4       31.6  -0.10 -0.75
MgAl2O4    (0 0 1)     (0 0 1)                       1:1       32.5  +1.28 +0.62
NaCl       (0 0 1)     (0 0 1)                       1:2       30.8  -1.40 -2.04
substrates that match: 10 of 29, the first 6 shown
```

```
S219: P1, a b c 5.630 5.687 16.280, angles 91.9 94.1 90.1, from DFT
substrate  face        film plane  cells, film:substrate  area (Å²)  film's strains (%)
Ge         (0 0 1)     (0 0 1)                       1:2       32.0  +0.44 -0.58
GaAs       (0 0 1)     (0 0 1)                       1:2       31.9  +0.36 -0.66
KTaO3      (0 0 1)     (0 0 1)                       1:2       31.7  +0.03 -0.98
LiF        (0 0 1)     (0 0 1)                       1:4       31.6  -0.09 -1.10
MgAl2O4    (0 0 1)     (0 0 1)                       1:1       32.5  +1.29 +0.27
NaCl       (0 0 1)     (0 0 1)                       1:2       30.8  -1.39 -2.39
substrates that match: 10 of 29, the first 6 shown
```

```
S140: Cc, a b c 32.524 5.628 5.666, angles 90.0 97.4 90.0, from DFT
substrate  face        film plane  cells, film:substrate  area (Å²)  film's strains (%)
GaAs       (0 0 1)     (1 0 0)                       1:2       31.9  +0.38 -0.30
Ge         (0 0 1)     (1 0 0)                       1:2       32.0  +0.46 -0.21
KTaO3      (0 0 1)     (1 0 0)                       1:2       31.7  +0.06 -0.62
LiF        (0 0 1)     (1 0 0)                       1:4       31.6  -0.06 -0.74
MgAl2O4    (0 0 1)     (1 0 0)                       1:1       32.5  +1.32 +0.64
NaCl       (0 0 1)     (1 0 0)                       1:2       30.8  -1.37 -2.03
substrates that match: 9 of 29, the first 6 shown
```

```
S252: Pc, a b c 16.343 5.627 5.673, angles 90.0 96.7 90.0, from DFT
substrate  face        film plane  cells, film:substrate  area (Å²)  film's strains (%)
GaAs       (0 0 1)     (1 0 0)                       1:2       31.9  +0.41 -0.41
Ge         (0 0 1)     (1 0 0)                       1:2       32.0  +0.49 -0.32
KTaO3      (0 0 1)     (1 0 0)                       1:2       31.7  +0.08 -0.73
LiF        (0 0 1)     (1 0 0)                       1:4       31.6  -0.04 -0.85
MgAl2O4    (0 0 1)     (1 0 0)                       1:1       32.5  +1.35 +0.53
NaCl       (0 0 1)     (1 0 0)                       1:2       30.8  -1.34 -2.14
substrates that match: 9 of 29, the first 6 shown
```

```
S363: Pc, a b c 16.350 5.634 5.679, angles 90.0 96.1 90.0, from DFT
substrate  face        film plane  cells, film:substrate  area (Å²)  film's strains (%)
Ge         (0 0 1)     (1 0 0)                       1:2       32.0  +0.35 -0.44
GaAs       (0 0 1)     (1 0 0)                       1:2       31.9  +0.27 -0.53
KTaO3      (0 0 1)     (1 0 0)                       1:2       31.7  -0.05 -0.85
LiF        (0 0 1)     (1 0 0)                       1:4       31.6  -0.18 -0.97
MgAl2O4    (0 0 1)     (1 0 0)                       1:1       32.5  +1.21 +0.41
NaCl       (0 0 1)     (1 0 0)                       1:2       30.8  -1.48 -2.26
substrates that match: 9 of 29, the first 6 shown
```

```
S258: P1, a b c 5.657 11.162 16.310, angles 86.0 88.0 89.9, from DFT
substrate  face        film plane  cells, film:substrate  area (Å²)  film's strains (%)
LiF        (0 0 1)     (0 0 1)                       1:8       63.3  +0.78 -0.58
KTaO3      (0 0 1)     (0 0 1)                       1:4       63.4  +0.90 -0.46
GaAs       (0 0 1)     (0 0 1)                       1:4       63.8  +1.23 -0.14
Ge         (0 0 1)     (0 0 1)                       1:4       63.9  +1.31 -0.06
NaCl       (0 0 1)     (0 0 1)                       1:4       61.6  -0.54 -1.88
MgAl2O4    (0 0 1)     (0 0 1)                       1:2       65.0  +2.17 +0.79
substrates that match: 9 of 29, the first 6 shown
```

```
S299: Pc, a b c 16.041 5.671 5.574, angles 90.0 93.7 90.0, from DFT
substrate  face        film plane  cells, film:substrate  area (Å²)  film's strains (%)
LiF        (0 0 1)     (1 0 0)                       1:4       31.6  +0.90 -0.81
KTaO3      (0 0 1)     (1 0 0)                       1:2       31.7  +1.02 -0.69
GaAs       (0 0 1)     (1 0 0)                       1:2       31.9  +1.35 -0.37
Ge         (0 0 1)     (1 0 0)                       1:2       32.0  +1.43 -0.29
NaCl       (0 0 1)     (1 0 0)                       1:2       30.8  -0.42 -2.11
MgAl2O4    (0 0 1)     (1 0 0)                       1:1       32.5  +2.30 +0.56
substrates that match: 13 of 29, the first 6 shown
```

Those substrates' conventional cells, in Å, as relaxed in r²SCAN+rVV10:
```
LaAlO3   R-3c      5.351 5.351 13.075
Cu       Fm-3m     3.561 3.561 3.561
BaF2     Fm-3m     6.166 6.166 6.166
CaF2     Fm-3m     5.413 5.413 5.413
Au       Fm-3m     4.103 4.103 4.103
MgO      Fm-3m     4.187 4.187 4.187
MgAl2O4  Fd-3m     8.064 8.064 8.064
Ge       Fd-3m     5.654 5.654 5.654
LiF      Fm-3m     3.977 3.977 3.977
GaAs     F-43m     5.649 5.649 5.649
KTaO3    Pm-3m     3.982 3.982 3.982
NaCl     Fm-3m     5.551 5.551 5.551
```
